# Phonon polaritons: BeCr2Pt2F12, polymorph S10

The nominal charges in BeCr2Pt2F12 are Be +2, Cr +3, Pt +2 and F -1.

The modes are from r²SCAN+rVV10 with a Hubbard U of 3.2 eV on Cr and 3.31 eV on Pt, and the response to a field from HSE06, in our DFT code. The log of the vibrations tells of the spins and the U.

Light and a polar vibration of the same frequency mix into a phonon polariton. Its wave vector is k = 2πν√ε(ν), where ε(ν) is ε∞ plus each mode's S/(ν₀² − ν²). The strengths S follow from the Born charges and the modes, and are printed in the log of the infrared spectrum.

With ε∞ of 3.840, 3.179 and 2.976 along x, y and z, and without damping, these give the following. A dash marks a negative permittivity, at which no wave travels. Only the diagonal is used, which is approximate in a crystal of this low symmetry.

| cm⁻¹ | ε xx | ε yy | ε zz | k/2π along x, y, z's fields (cm⁻¹) |
| --- | --- | --- | --- | --- |
| 15.4 | 8.42 | 5.39 | 5.68 | 45 36 37 |
| 30.4 | 8.98 | 5.47 | 5.73 | 91 71 73 |
| 45.4 | 9.23 | 5.35 | 5.74 | 138 105 109 |
| 60.4 | 11.03 | 5.47 | 5.93 | 201 141 147 |
| 75.4 | 4.74 | 5.39 | 4.75 | 164 175 164 |
| 90.4 | 6.40 | 5.55 | 5.62 | 229 213 214 |
| 105.4 | 5.34 | 5.66 | 5.53 | 244 251 248 |
| 120.4 | 7.90 | 5.80 | 6.18 | 338 290 299 |
| 135.4 | 7.30 | 6.04 | 5.21 | 366 333 309 |
| 150.4 | 7.26 | 6.24 | 3.90 | 405 376 297 |
| 165.4 | 7.34 | 6.32 | 5.83 | 448 416 399 |
| 180.4 | 7.63 | -0.03 | 5.98 | 498 – 441 |
| 195.4 | 8.74 | 4.84 | 6.44 | 578 430 496 |
| 210.4 | 10.12 | 5.62 | 5.69 | 669 499 502 |
| 225.4 | 2.22 | 6.84 | 7.75 | 336 589 627 |
| 240.4 | 7.00 | 4.35 | 8.22 | 636 501 689 |
| 255.4 | 1.05 | 5.57 | 4.53 | 262 603 544 |
| 270.4 | 7.91 | 5.04 | 7.00 | 760 607 715 |
| 285.4 | 8.32 | 2.73 | 5.63 | 823 471 677 |
| 300.4 | 12.65 | 3.13 | 8.05 | 1069 531 852 |
| 315.4 | 9.15 | 4.23 | 9.35 | 954 649 964 |
| 330.4 | 13.39 | 5.82 | 4.88 | 1209 797 730 |
| 345.4 | 33.71 | 6.85 | 4.10 | 2005 904 699 |
| 360.4 | 6.25 | 4.27 | 6.01 | 901 744 883 |
| 375.4 | 10.01 | 3.37 | 3.66 | 1188 689 718 |
| 390.4 | 52.31 | 12.41 | 6.27 | 2824 1375 978 |
| 405.4 | -0.87 | 5.37 | 6.22 | – 940 1011 |
| 420.4 | 3.94 | 5.47 | 6.40 | 835 983 1064 |
| 435.4 | 9.21 | 6.38 | 8.05 | 1322 1099 1236 |
| 450.4 | 35.36 | 7.77 | 16.08 | 2678 1255 1806 |
| 465.4 | 599.80 | 8.86 | 245.56 | 11398 1385 7293 |
| 480.4 | -0.40 | 8.74 | 5.52 | – 1420 1129 |
| 495.4 | 12.79 | 3.81 | 10.53 | 1772 967 1608 |
| 510.4 | -19.52 | 25.59 | 17.84 | – 2582 2156 |
| 525.4 | -16.46 | -28.31 | 12.96 | – – 1892 |
| 540.4 | 2.34 | -7.44 | -29.78 | 826 – – |
| 555.4 | -18.37 | -1.54 | -55.64 | – – – |
| 570.4 | -3.89 | 1.07 | -10.28 | – 591 – |
| 585.4 | -1.24 | 3.73 | -4.33 | – 1131 – |
| 600.4 | 1.94 | 21.04 | -0.94 | 836 2754 – |
| 615.4 | -1.07 | -3.45 | 4.41 | – – 1293 |
| 630.4 | 0.32 | -0.66 | -4.58 | 356 – – |
| 645.4 | 1.28 | 1.56 | -1.05 | 732 807 – |
| 660.4 | 0.60 | 0.44 | -0.31 | 511 440 – |
| 675.4 | 1.33 | 0.43 | 0.39 | 778 441 421 |
| 690.4 | 1.89 | 1.37 | 0.83 | 950 809 628 |
| 705.4 | 2.32 | 1.90 | 1.17 | 1075 971 763 |
| 720.4 | 2.76 | 2.33 | 1.46 | 1197 1099 870 |
| 735.4 | 3.32 | 2.77 | 1.71 | 1340 1225 962 |
| 750.4 | 4.28 | 3.35 | 1.94 | 1552 1373 1045 |
| 765.4 | 7.71 | 4.33 | 2.16 | 2125 1592 1125 |
| 780.4 | 33.14 | 8.38 | 2.44 | 4493 2259 1219 |
| 795.4 | -0.89 | -276.38 | 2.57 | – – 1274 |
| 810.4 | 0.93 | -2.55 | 2.81 | 782 – 1359 |
| 825.4 | 1.77 | -0.16 | 3.10 | 1099 – 1452 |
| 840.4 | 3.66 | 0.69 | 3.49 | 1607 697 1571 |
| 855.4 | -1.02 | 1.10 | 3.30 | – 896 1553 |
| 870.4 | 1.52 | 1.41 | 4.33 | 1073 1034 1811 |
| 885.4 | 1.91 | 1.62 | 5.51 | 1224 1127 2079 |
| 900.4 | 2.13 | 1.78 | 8.41 | 1313 1201 2612 |
| 915.4 | 2.29 | 1.93 | 34.74 | 1384 1273 5396 |
| 930.4 | 2.39 | 1.99 | -8.27 | 1439 1311 – |
| 945.4 | 2.49 | 2.08 | -2.30 | 1492 1363 – |
| 960.4 | 2.58 | 2.15 | -0.63 | 1541 1409 – |
| 975.4 | 2.65 | 2.22 | 0.17 | 1587 1452 403 |
| 990.4 | 2.71 | 2.27 | 0.65 | 1631 1493 795 |
| 1005.4 | 2.77 | 2.32 | 0.96 | 1673 1533 987 |
| 1020.4 | 2.82 | 2.37 | 1.19 | 1713 1571 1115 |
| 1035.4 | 2.87 | 2.41 | 1.37 | 1753 1607 1213 |
| 1050.4 | 2.91 | 2.45 | 1.51 | 1791 1643 1292 |
| 1065.4 | 2.95 | 2.48 | 1.63 | 1829 1678 1359 |
| 1080.4 | 2.98 | 2.51 | 1.72 | 1866 1712 1419 |
| 1095.4 | 3.02 | 2.54 | 1.81 | 1903 1746 1473 |
| 1110.4 | 3.05 | 2.57 | 1.88 | 1939 1779 1522 |
| 1125.4 | 3.08 | 2.59 | 1.94 | 1975 1811 1568 |
| 1140.4 | 3.11 | 2.61 | 2.00 | 2010 1844 1612 |
| 1155.4 | 3.13 | 2.63 | 2.05 | 2045 1875 1653 |
| 1170.4 | 3.16 | 2.65 | 2.09 | 2079 1907 1693 |
| 1185.4 | 3.18 | 2.67 | 2.13 | 2114 1938 1732 |
| 1200.4 | 3.20 | 2.69 | 2.17 | 2148 1969 1769 |

Where some of the whole tensor's principal values are negative and others positive the crystal is hyperbolic, and guides light on cones. These are the ranges over which the number of negative values stays the same, leaving out those narrower than 3 cm⁻¹:

| From (cm⁻¹) | To (cm⁻¹) | Signs |
| --- | --- | --- |
| 323 | 327 | one principal value negative |
| 351 | 355 | one principal value negative |
| 400 | 406 | one principal value negative |
| 453 | 458 | one principal value negative |
| 466 | 472 | one principal value negative |
| 479 | 483 | one principal value negative |
| 509 | 512 | one principal value negative |
| 522 | 530 | two negative |
| 532 | 538 | two negative |
| 543 | 552 | two negative |
| 552 | 563 | all three negative |
| 564 | 584 | two negative |
| 584 | 603 | one principal value negative |
| 611 | 619 | two negative |
| 619 | 622 | all three negative |
| 622 | 626 | two negative |
| 628 | 635 | two negative |
| 635 | 657 | one principal value negative |
| 663 | 667 | two negative |
| 667 | 675 | one principal value negative |
| 773 | 776 | one principal value negative |
| 781 | 795 | one principal value negative |
| 795 | 800 | two negative |
| 801 | 828 | one principal value negative |
| 852 | 857 | one principal value negative |
| 919 | 971 | one principal value negative |

A flat face binds a surface polariton near where ε rises through −1, and a small sphere resonates where it rises through −2. Taking each axis as if it were isotropic, and leaving out crossings that lie within 1 cm⁻¹ of a mode with strength along that axis:

| Axis | ε = −1 (cm⁻¹) | ε = −2 (cm⁻¹) |
| --- | --- | --- |
| x | 225, 255, 344, 348, 354, 397, 405, 410, 415, 457, 470, 480, 506, 514, 536, 539, 545, 587, 616, 659, 664, 775, 855 | 225, 344, 348, 353, 397, 405, 410, 415, 457, 470, 480, 512, 514, 535, 539, 545, 580, 612, 659, 775, 792, 855 |
| y | 186, 236, 284, 297, 372, 392, 495, 530, 558, 623, 630, 660, 668, 818 | 186, 235, 284, 297, 372, 530, 553, 659, 667, 812 |
| z | 327, 339, 454, 467, 523, 543, 600, 626, 646, 956 | 326, 339, 369, 454, 467, 596, 608, 626, 637, 947 |

With a break of under 0.5 cm⁻¹ taken as none, the widest band in which ε is under −1 is 552.0–587.1 cm⁻¹ along x, 532.1–558.0 cm⁻¹ along y and 552.0–600.2 cm⁻¹ along z. Such a band can end within 1 cm⁻¹ of a mode, and so at a crossing that the table leaves out.

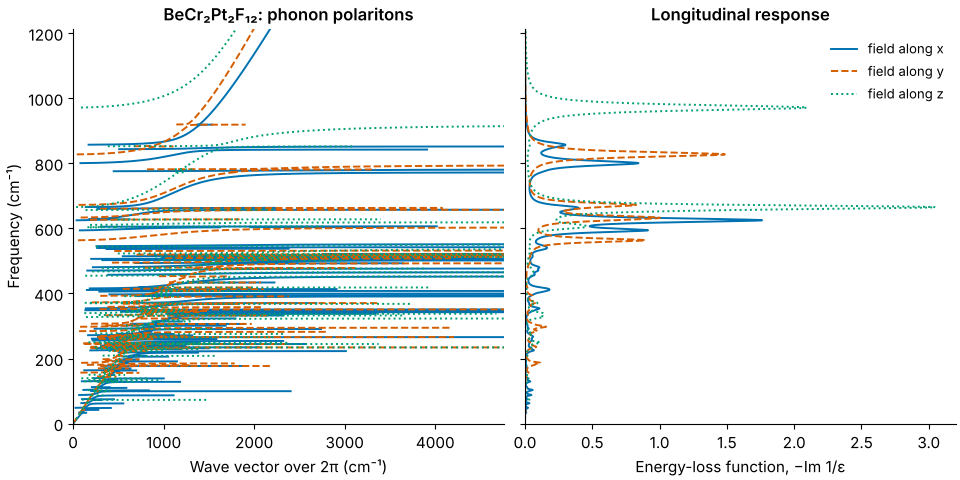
Left: the dispersion of light in polymorph S10 of BeCr2Pt2F12, without damping, for a field along each Cartesian axis. No wave travels where a curve is missing. Right: the energy-loss function with the assumed widths, which peaks at the longitudinal frequencies.

The widest ranges over which it is hyperbolic without a break, on a grid with steps of 0.20 cm⁻¹, are 622–675, 919–971 and 781–828 cm⁻¹.
